# The search for the structures of BaZn3Au5

BaZn3Au5 is treated as an alloy, with no charges. A search relaxed 32904 starts, in cells of up to 63 atoms, and found 3043 distinct states, numbered from the lowest. These energies come from a learned interatomic potential, not from DFT, and are for static structures at zero pressure. They are in meV per atom above the lowest state. A structure is given by its space group, its conventional cell in Å and degrees, and one atom of each site, with its Wyckoff position and fractional coordinates. Wave vectors and meshes refer to the primitive cell that was calculated, which isn't always the one printed. An atom's neighbours are those within 1.2 times the distance of its nearest, with each distance scaled by the two atoms' covalent radii, and any within the sum of those radii.

## The course of the search

Of the states, 28 lie within 5 meV/atom of the lowest, 163 within 10, 915 within 25, 1704 within 50 and 2952 within 100. After the first search, 3 more lineages each began from starts of their own, and then all were merged. Before the merger the first search ended at +0.1 meV/atom, and the others at +0.1, +12.2 and +0.1. No start reached the lowest state directly: it came from changing or reordering another. Within 50 meV/atom of it, starts reached 1701 states, 1249 of them only once and 167 twice. By the Chao1 estimate about 4639 more in that range were missed.

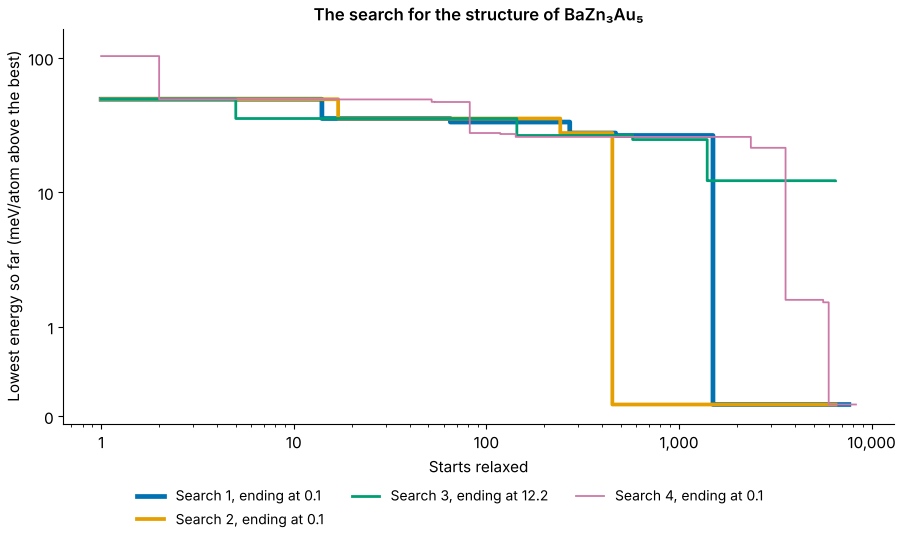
The lowest energy against the number of starts in 4 independent searches, which ended at 0.1, 0.1, 12.2 and 0.1 meV/atom above the lowest state. They were then merged, and 3,960 more starts, not shown, found nothing lower. The energy axis is linear up to 1 meV/atom and logarithmic above.

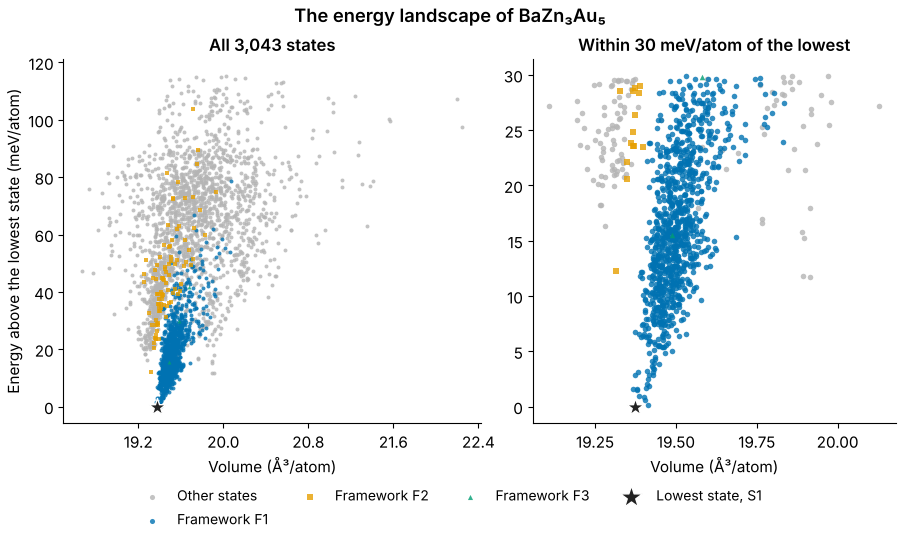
The energy and volume of the 3,043 states that the search relaxed fully, of which 1,095 lie within 30 meV/atom of the lowest. The lowest, S1, has space group P-1 and 19.37 Å³/atom. Only the lower starts were followed to the end, so high states are under-counted. A framework's colour marks any state that loosely matches its geometry, in a cell of any size.

## The low-lying structures

S1, with 54 atoms in the cell that was calculated:
P-1; a 5.420, b 8.025, c 24.059, α 90.0, β 89.5, γ 88.3
Ba 1a 0.000 0.000 0.000
Ba 2i 0.492 0.511 0.838
Ba 2i 0.977 0.015 0.329
Ba 1h 0.500 0.500 0.500
Zn 2i 0.753 0.384 0.702
Zn 2i 0.750 0.876 0.793
Zn 2i 0.262 0.378 0.704
Zn 2i 0.755 0.623 0.962
Zn 2i 0.250 0.117 0.868
Zn 2i 0.754 0.112 0.868
Zn 2i 0.748 0.882 0.461
Zn 2i 0.242 0.381 0.376
Zn 2i 0.243 0.890 0.460
Au 2i 0.252 0.610 0.964
Au 2i 0.255 0.886 0.793
Au 2i 0.008 0.256 0.787
Au 2i 0.524 0.701 0.716
Au 2i 0.523 0.159 0.763
Au 2i 0.985 0.351 0.920
Au 2i 0.489 0.247 0.950
Au 2i 0.008 0.621 0.748
Au 2i 0.498 0.875 0.916
Au 2i 0.985 0.788 0.883
Au 2i 0.745 0.393 0.373
Au 2i 0.997 0.209 0.453
Au 2i 0.501 0.747 0.380
Au 2i 0.497 0.145 0.430
Au 2i 0.989 0.335 0.598
Ba has 20 neighbours at 3.28–3.90 Å; Zn has 9 or 11 neighbours at 2.58–3.69 Å (uncounted ones from 3.19); Au has 9 to 12 neighbours at 2.58–3.90 Å (uncounted ones from 2.93).
Volume 19.37 Å³/atom. Energy 0.0 meV/atom.

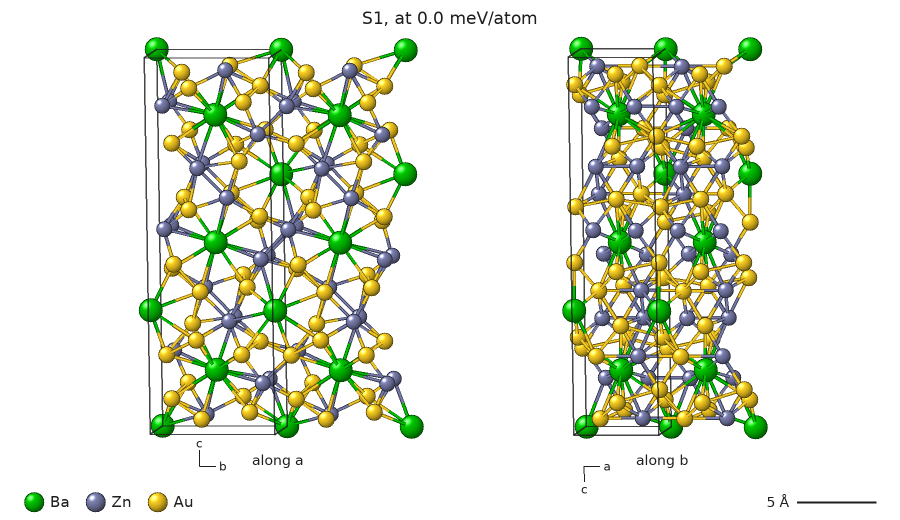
S1, at 0.0 meV/atom, seen along a (left) and along b (right), with its conventional cell outlined.

S2, with 18 atoms in the cell that was calculated:
C2/c; a 11.373, b 11.376, c 5.406, α 90.0, β 92.1, γ 90.0
Ba 4c 0.250 0.250 0.000
Zn 8f 0.115 0.997 0.749
Zn 4e 0.500 0.122 0.750
Au 4e 0.500 0.109 0.250
Au 8f 0.307 0.958 0.015
Au 8f 0.467 0.322 0.499
Ba has 20 neighbours at 3.32–3.82 Å; Zn has 9 or 11 neighbours at 2.61–3.51 Å (uncounted ones from 3.25); Au has 10 or 11 neighbours at 2.61–3.82 Å (uncounted ones from 3.01).
Volume 19.41 Å³/atom. Energy +0.1 meV/atom.

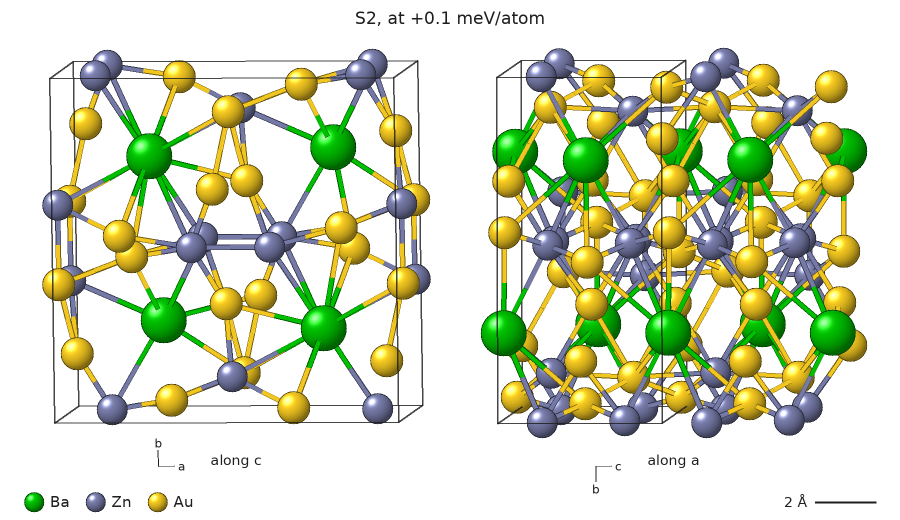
S2, at +0.1 meV/atom, seen along c (left) and along a (right), with its conventional cell outlined.

S3, with 36 atoms in the cell that was calculated:
P1; a 5.413, b 8.023, c 16.087, α 89.7, β 89.4, γ 89.1
Ba 0.640 0.626 0.375
Ba 0.149 0.110 0.618
Ba 0.589 0.625 0.874
Ba 0.120 0.142 0.130
Zn 0.392 0.247 0.316
Zn 0.878 0.744 0.689
Zn 0.390 0.509 0.570
Zn 0.887 0.004 0.433
Zn 0.887 0.511 0.572
Zn 0.872 0.239 0.815
Zn 0.379 0.739 0.179
Zn 0.863 0.512 0.058
Zn 0.863 0.007 0.932
Zn 0.359 0.014 0.934
Zn 0.366 0.240 0.814
Zn 0.878 0.739 0.177
Au 0.390 0.015 0.429
Au 0.886 0.232 0.321
Au 0.112 0.461 0.728
Au 0.654 0.275 0.495
Au 0.141 0.750 0.500
Au 0.151 0.373 0.448
Au 0.655 0.834 0.550
Au 0.618 0.976 0.252
Au 0.377 0.737 0.684
Au 0.622 0.380 0.695
Au 0.119 0.881 0.299
Au 0.363 0.509 0.066
Au 0.625 0.982 0.769
Au 0.646 0.421 0.199
Au 0.619 0.269 0.978
Au 0.107 0.791 0.020
Au 0.113 0.338 0.944
Au 0.610 0.866 0.052
Au 0.140 0.498 0.249
Au 0.121 0.918 0.803
Ba has 20 neighbours at 3.27–3.93 Å; Zn has 9 to 11 neighbours at 2.57–3.65 Å (uncounted ones from 3.23); Au has 9 to 11 neighbours at 2.57–3.93 Å (uncounted ones from 2.94).
Volume 19.40 Å³/atom. Energy +0.6 meV/atom.

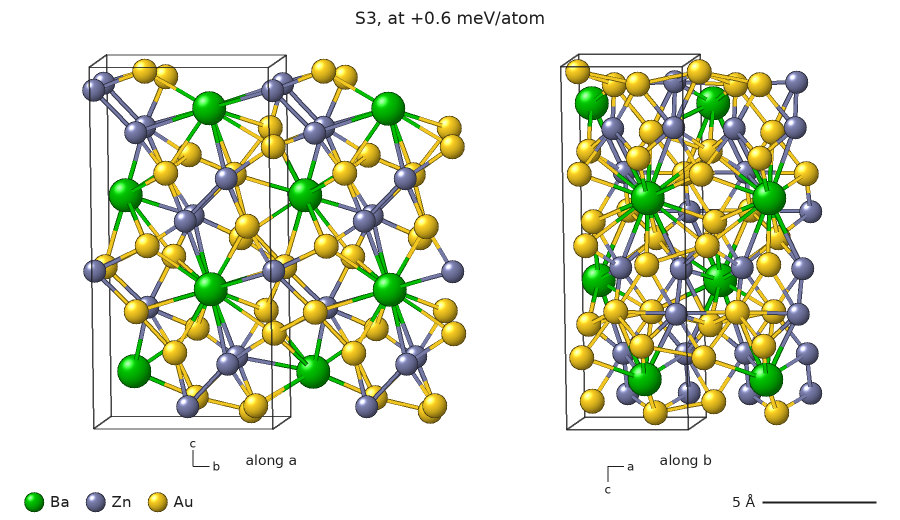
S3, at +0.6 meV/atom, seen along a (left) and along b (right), with its conventional cell outlined.

S4, with 54 atoms in the cell that was calculated:
P-1; a 9.557, b 9.729, c 12.644, α 74.1, β 72.9, γ 72.1
Ba 2i 0.152 0.659 0.337
Ba 1f 0.500 0.000 0.500
Ba 1d 0.500 0.000 0.000
Ba 2i 0.819 0.328 0.163
Zn 2i 0.958 0.203 0.415
Zn 2i 0.632 0.623 0.496
Zn 2i 0.372 0.134 0.252
Zn 2i 0.131 0.355 0.247
Zn 2i 0.458 0.454 0.652
Zn 2i 0.311 0.534 0.084
Zn 2i 0.957 0.954 0.169
Zn 2i 0.721 0.714 0.173
Zn 2i 0.197 0.964 0.414
Au 2i 0.214 0.213 0.669
Au 2i 0.522 0.299 0.079
Au 2i 0.908 0.976 0.384
Au 2i 0.540 0.159 0.702
Au 2i 0.428 0.365 0.292
Au 2i 0.142 0.514 0.648
Au 2i 0.191 0.256 0.446
Au 2i 0.337 0.695 0.516
Au 2i 0.219 0.331 0.036
Au 2i 0.513 0.619 0.141
Au 2i 0.664 0.031 0.189
Au 2i 0.014 0.606 0.130
Au 2i 0.143 0.078 0.212
Au 2i 0.888 0.880 0.009
Au 2i 0.201 0.819 0.047
Ba has 20 neighbours at 3.29–3.93 Å; Zn has 9 to 11 neighbours at 2.54–3.61 Å (uncounted ones from 3.29); Au has 9 to 11 neighbours at 2.54–3.93 Å (uncounted ones from 2.95).
Volume 19.40 Å³/atom. Energy +0.9 meV/atom.

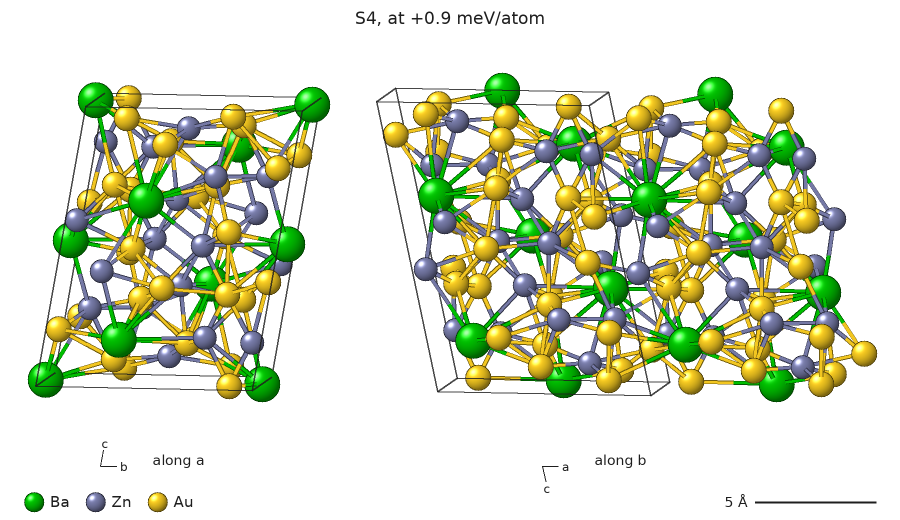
S4, at +0.9 meV/atom, seen along a (left) and along b (right), with its conventional cell outlined.

S5, with 36 atoms in the cell that was calculated:
Pc; a 5.410, b 16.050, c 9.565, α 90.0, β 122.8, γ 90.0
Ba 2a 0.735 0.621 0.378
Ba 2a 0.766 0.129 0.374
Zn 2a 0.364 0.688 0.750
Zn 2a 0.109 0.430 0.495
Zn 2a 0.885 0.180 0.763
Zn 2a 0.622 0.938 0.487
Zn 2a 0.131 0.065 0.997
Zn 2a 0.389 0.179 0.761
Au 2a 0.600 0.575 0.984
Au 2a 0.884 0.682 0.764
Au 2a 0.416 0.257 0.529
Au 2a 0.087 0.505 0.736
Au 2a 0.480 0.554 0.635
Au 2a 0.008 0.299 0.625
Au 2a 0.386 0.233 0.015
Au 2a 0.950 0.804 0.578
Au 2a 0.103 0.019 0.725
Au 2a 0.539 0.049 0.658
Ba has 20 neighbours at 3.34–3.88 Å; Zn has 9 or 11 neighbours at 2.58–3.62 Å (uncounted ones from 3.15); Au has 9 to 11 neighbours at 2.58–3.88 Å (uncounted ones from 3.00).
Volume 19.39 Å³/atom. Energy +0.9 meV/atom.

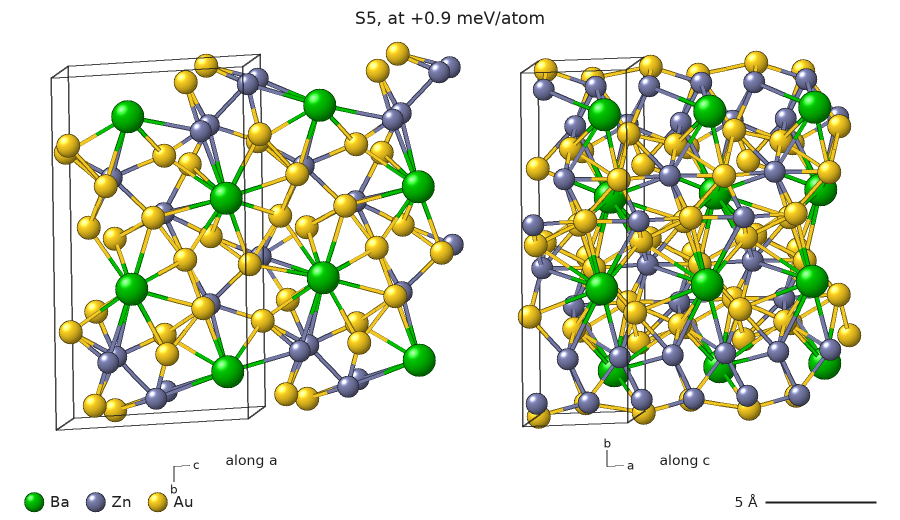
S5, at +0.9 meV/atom, seen along a (left) and along c (right), with its conventional cell outlined.

S6, with 36 atoms in the cell that was calculated:
P1; a 5.417, b 8.019, c 16.064, α 89.7, β 89.5, γ 89.2
Ba 0.675 0.624 0.117
Ba 0.180 0.114 0.369
Ba 0.635 0.625 0.618
Ba 0.137 0.117 0.876
Zn 0.408 0.249 0.065
Zn 0.910 0.751 0.438
Zn 0.920 0.518 0.322
Zn 0.914 0.010 0.184
Zn 0.422 0.516 0.319
Zn 0.907 0.244 0.567
Zn 0.406 0.743 0.930
Zn 0.894 0.514 0.811
Zn 0.888 0.011 0.683
Zn 0.393 0.019 0.684
Zn 0.392 0.509 0.815
Zn 0.395 0.247 0.566
Au 0.422 0.021 0.181
Au 0.911 0.242 0.072
Au 0.142 0.466 0.477
Au 0.686 0.280 0.247
Au 0.171 0.750 0.244
Au 0.183 0.376 0.199
Au 0.686 0.829 0.298
Au 0.638 0.987 0.006
Au 0.407 0.743 0.434
Au 0.654 0.375 0.443
Au 0.154 0.886 0.055
Au 0.655 0.989 0.518
Au 0.660 0.390 0.938
Au 0.647 0.277 0.733
Au 0.142 0.769 0.753
Au 0.147 0.344 0.698
Au 0.632 0.838 0.792
Au 0.904 0.742 0.927
Au 0.172 0.473 0.978
Au 0.150 0.921 0.554
Ba has 20 neighbours at 3.28–3.84 Å; Zn has 9 to 11 neighbours at 2.59–3.65 Å (uncounted ones from 3.21); Au has 9 to 11 neighbours at 2.59–3.84 Å (uncounted ones from 2.94).
Volume 19.38 Å³/atom. Energy +1.5 meV/atom.

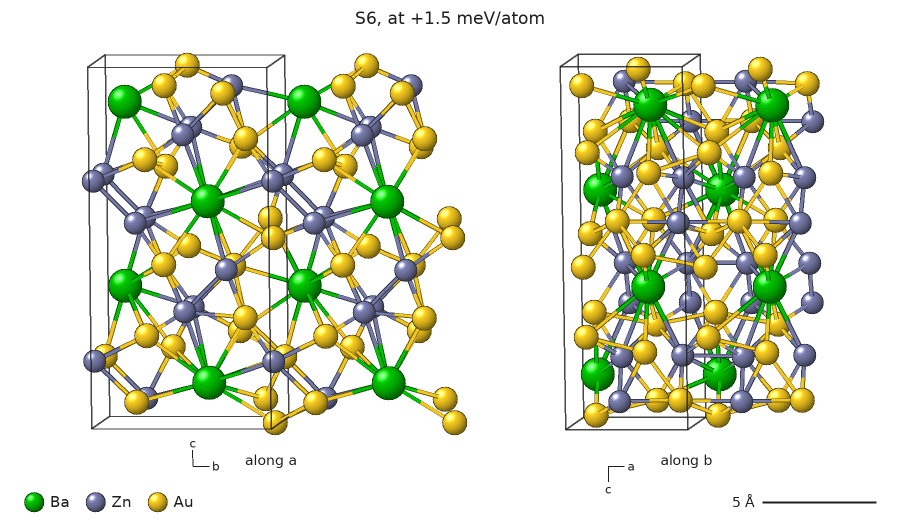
S6, at +1.5 meV/atom, seen along a (left) and along b (right), with its conventional cell outlined.

S7, with 18 atoms in the cell that was calculated:
P21; a 5.422, b 8.027, c 8.013, α 90.0, β 91.7, γ 90.0
Ba 2a 0.739 0.010 0.241
Zn 2a 0.004 0.103 0.634
Zn 2a 0.004 0.376 0.128
Zn 2a 0.494 0.106 0.628
Au 2a 0.501 0.878 0.861
Au 2a 0.745 0.356 0.505
Au 2a 0.233 0.148 0.954
Au 2a 0.232 0.284 0.411
Au 2a 0.746 0.238 0.875
Ba has 20 neighbours at 3.30–3.80 Å; Zn has 9 or 11 neighbours at 2.59–3.69 Å (uncounted ones from 3.20); Au has 9 to 11 neighbours at 2.59–3.80 Å (uncounted ones from 3.00).
Volume 19.37 Å³/atom. Energy +1.6 meV/atom.

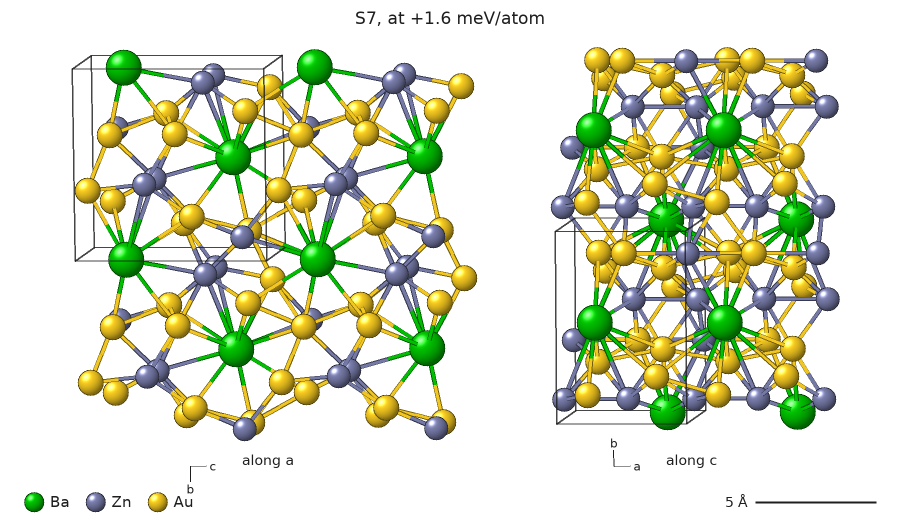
S7, at +1.6 meV/atom, seen along a (left) and along c (right), with its conventional cell outlined.

S8, with 54 atoms in the cell that was calculated:
P1; a 5.411, b 8.028, c 24.100, α 90.0, β 89.9, γ 88.4
Ba 0.039 0.499 0.339
Ba 0.543 0.999 0.167
Ba 0.993 0.511 0.664
Ba 0.509 0.003 0.501
Ba 0.004 0.499 0.000
Ba 0.508 0.984 0.834
Zn 0.776 0.386 0.134
Zn 0.261 0.876 0.046
Zn 0.782 0.122 0.296
Zn 0.284 0.112 0.294
Zn 0.283 0.622 0.210
Zn 0.272 0.389 0.133
Zn 0.784 0.612 0.212
Zn 0.771 0.887 0.372
Zn 0.762 0.376 0.462
Zn 0.274 0.885 0.372
Zn 0.754 0.116 0.633
Zn 0.256 0.112 0.634
Zn 0.265 0.622 0.540
Zn 0.758 0.374 0.798
Zn 0.253 0.876 0.709
Zn 0.748 0.120 0.964
Zn 0.255 0.616 0.875
Zn 0.250 0.382 0.798
Au 0.769 0.891 0.041
Au 0.020 0.702 0.122
Au 0.533 0.246 0.054
Au 0.520 0.641 0.097
Au 0.026 0.851 0.265
Au 0.529 0.784 0.285
Au 0.036 0.154 0.082
Au 0.526 0.351 0.240
Au 0.030 0.283 0.220
Au 0.762 0.608 0.538
Au 0.264 0.389 0.466
Au 0.029 0.746 0.452
Au 0.519 0.210 0.382
Au 0.534 0.652 0.424
Au 0.005 0.874 0.586
Au 0.492 0.790 0.618
Au 0.018 0.141 0.408
Au 0.491 0.350 0.583
Au 0.995 0.252 0.552
Au 0.753 0.888 0.709
Au 0.257 0.111 0.970
Au 0.755 0.606 0.874
Au 0.022 0.702 0.785
Au 0.509 0.252 0.715
Au 0.509 0.622 0.755
Au 0.996 0.862 0.923
Au 0.487 0.768 0.956
Au 0.022 0.158 0.739
Au 0.488 0.337 0.902
Au 0.997 0.245 0.880
Ba has 20 neighbours at 3.28–3.91 Å; Zn has 9 or 11 neighbours at 2.57–3.67 Å (uncounted ones from 3.17); Au has 9 to 12 neighbours at 2.57–3.91 Å (uncounted ones from 2.93).
Volume 19.38 Å³/atom. Energy +1.6 meV/atom.

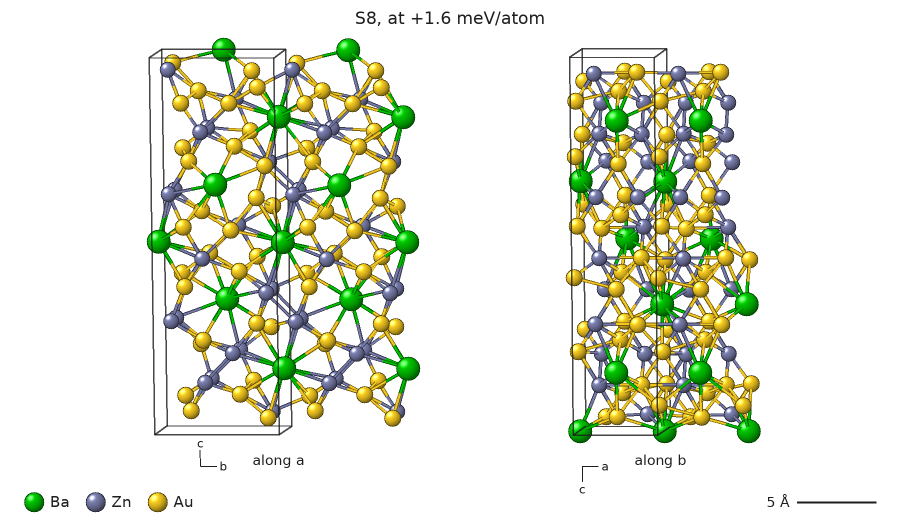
S8, at +1.6 meV/atom, seen along a (left) and along b (right), with its conventional cell outlined.

S9, with 36 atoms in the cell that was calculated:
P1; a 9.577, b 9.632, c 9.743, α 111.9, β 108.1, γ 107.5
Ba 0.990 0.246 0.752
Ba 0.509 0.500 0.503
Ba 0.999 0.748 0.258
Ba 0.499 0.991 0.002
Zn 0.115 0.624 0.737
Zn 0.372 0.511 0.125
Zn 0.113 0.881 0.992
Zn 0.888 0.872 0.756
Zn 0.616 0.995 0.375
Zn 0.120 0.131 0.242
Zn 0.386 0.005 0.625
Zn 0.113 0.374 0.490
Zn 0.886 0.129 0.014
Zn 0.873 0.372 0.259
Zn 0.624 0.500 0.880
Zn 0.385 0.265 0.872
Au 0.889 0.628 0.508
Au 0.387 0.764 0.373
Au 0.610 0.735 0.122
Au 0.345 0.033 0.302
Au 0.144 0.426 0.227
Au 0.251 0.697 0.047
Au 0.798 0.826 0.970
Au 0.861 0.068 0.290
Au 0.238 0.688 0.555
Au 0.727 0.803 0.446
Au 0.627 0.452 0.181
Au 0.608 0.240 0.627
Au 0.341 0.520 0.803
Au 0.161 0.949 0.724
Au 0.259 0.195 0.556
Au 0.786 0.312 0.466
Au 0.866 0.570 0.799
Au 0.230 0.191 0.042
Au 0.716 0.286 0.944
Au 0.648 0.955 0.705
Ba has 20 neighbours at 3.26–3.85 Å; Zn has 9 to 11 neighbours at 2.57–3.62 Å (uncounted ones from 3.09); Au has 9 to 11 neighbours at 2.57–3.85 Å (uncounted ones from 2.93).
Volume 19.41 Å³/atom. Energy +1.7 meV/atom.

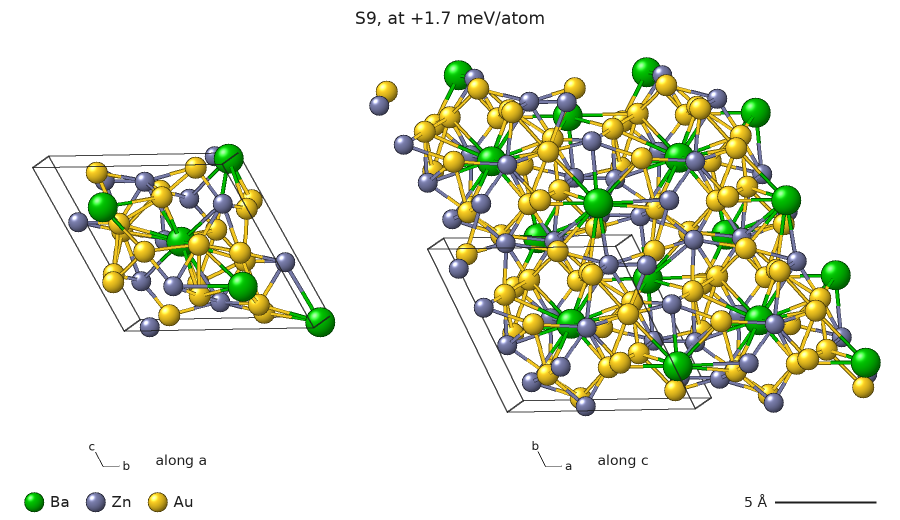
S9, at +1.7 meV/atom, seen along a (left) and along c (right), with its conventional cell outlined.

S10, with 54 atoms in the cell that was calculated:
P1; a 9.588, b 9.781, c 12.599, α 73.8, β 72.7, γ 71.8
Ba 0.526 0.914 0.710
Ba 0.862 0.259 0.869
Ba 0.881 0.253 0.376
Ba 0.199 0.582 0.547
Ba 0.205 0.589 0.044
Ba 0.557 0.929 0.206
Zn 0.339 0.453 0.793
Zn 0.998 0.877 0.876
Zn 0.901 0.548 0.465
Zn 0.742 0.631 0.886
Zn 0.507 0.615 0.622
Zn 0.688 0.787 0.456
Zn 0.321 0.203 0.544
Zn 0.919 0.796 0.726
Zn 0.236 0.897 0.129
Zn 0.067 0.724 0.298
Zn 0.101 0.964 0.547
Zn 0.994 0.123 0.124
Zn 0.664 0.549 0.198
Zn 0.570 0.216 0.780
Zn 0.411 0.056 0.959
Zn 0.408 0.300 0.204
Zn 0.171 0.285 0.959
Zn 0.486 0.379 0.361
Au 0.575 0.471 0.051
Au 0.732 0.389 0.627
Au 0.279 0.233 0.756
Au 0.906 0.406 0.068
Au 0.805 0.620 0.668
Au 0.500 0.773 0.018
Au 0.551 0.535 0.827
Au 0.702 0.955 0.888
Au 0.830 0.709 0.034
Au 0.041 0.546 0.848
Au 0.179 0.002 0.928
Au 0.589 0.575 0.412
Au 0.234 0.738 0.734
Au 0.163 0.921 0.340
Au 0.840 0.083 0.669
Au 0.895 0.864 0.515
Au 0.037 0.290 0.565
Au 0.849 0.960 0.299
Au 0.154 0.040 0.708
Au 0.393 0.865 0.503
Au 0.511 0.318 0.573
Au 0.261 0.136 0.379
Au 0.953 0.890 0.090
Au 0.570 0.084 0.419
Au 0.462 0.285 0.984
Au 0.177 0.440 0.345
Au 0.232 0.171 0.159
Au 0.366 0.642 0.246
Au 0.698 0.234 0.198
Au 0.853 0.648 0.261
Ba has 19 or 20 neighbours at 3.24–3.94 Å (uncounted ones from 3.89); Zn has 9 to 11 neighbours at 2.54–3.65 Å (uncounted ones from 3.10); Au has 8 to 12 neighbours at 2.54–3.94 Å (uncounted ones from 2.92).
Volume 19.42 Å³/atom. Energy +1.8 meV/atom.

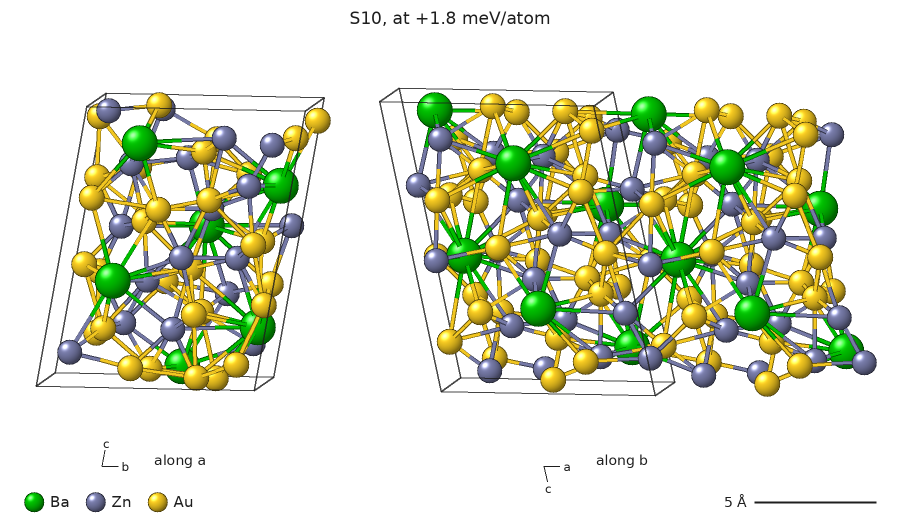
S10, at +1.8 meV/atom, seen along a (left) and along b (right), with its conventional cell outlined.

S11, with 54 atoms in the cell that was calculated:
P1; a 9.588, b 9.782, c 12.586, α 73.9, β 72.7, γ 71.8
Ba 0.530 0.918 0.707
Ba 0.869 0.259 0.873
Ba 0.859 0.249 0.381
Ba 0.202 0.580 0.541
Ba 0.207 0.594 0.041
Ba 0.558 0.921 0.201
Zn 0.341 0.454 0.793
Zn 0.000 0.879 0.875
Zn 0.898 0.544 0.466
Zn 0.745 0.633 0.885
Zn 0.510 0.614 0.626
Zn 0.686 0.789 0.456
Zn 0.329 0.210 0.545
Zn 0.923 0.794 0.725
Zn 0.237 0.901 0.132
Zn 0.067 0.728 0.298
Zn 0.097 0.960 0.553
Zn 0.003 0.121 0.129
Zn 0.662 0.546 0.205
Zn 0.257 0.136 0.384
Zn 0.576 0.217 0.787
Zn 0.412 0.059 0.958
Zn 0.413 0.304 0.208
Zn 0.176 0.287 0.966
Au 0.580 0.474 0.052
Au 0.743 0.385 0.632
Au 0.277 0.232 0.762
Au 0.910 0.404 0.075
Au 0.808 0.620 0.669
Au 0.496 0.776 0.011
Au 0.553 0.534 0.830
Au 0.703 0.952 0.890
Au 0.833 0.706 0.034
Au 0.044 0.542 0.849
Au 0.182 0.000 0.930
Au 0.598 0.580 0.417
Au 0.233 0.738 0.731
Au 0.161 0.932 0.342
Au 0.843 0.081 0.675
Au 0.899 0.858 0.512
Au 0.046 0.275 0.551
Au 0.844 0.958 0.300
Au 0.161 0.041 0.708
Au 0.387 0.861 0.500
Au 0.506 0.330 0.589
Au 0.951 0.893 0.089
Au 0.551 0.077 0.405
Au 0.463 0.285 0.990
Au 0.161 0.436 0.334
Au 0.231 0.179 0.171
Au 0.360 0.642 0.237
Au 0.485 0.380 0.365
Au 0.706 0.219 0.182
Au 0.862 0.640 0.258
Ba has 20 neighbours at 3.25–3.89 Å; Zn has 9 to 11 neighbours at 2.56–3.66 Å (uncounted ones from 3.09); Au has 9 to 12 neighbours at 2.56–3.89 Å (uncounted ones from 2.95).
Volume 19.41 Å³/atom. Energy +2.0 meV/atom.

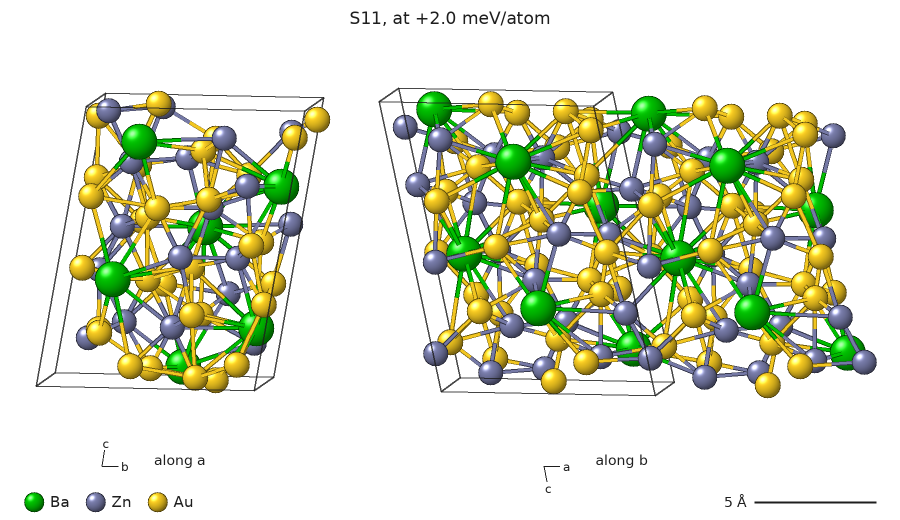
S11, at +2.0 meV/atom, seen along a (left) and along b (right), with its conventional cell outlined.

S12, with 36 atoms in the cell that was calculated:
P1; a 8.047, b 9.626, c 9.733, α 112.0, β 90.9, γ 90.7
Ba 0.504 0.519 0.283
Ba 0.011 0.027 0.273
Ba 0.512 0.035 0.782
Ba 0.004 0.537 0.784
Zn 0.612 0.586 0.964
Zn 0.880 0.338 0.205
Zn 0.609 0.845 0.216
Zn 0.380 0.962 0.090
Zn 0.110 0.467 0.101
Zn 0.891 0.604 0.461
Zn 0.121 0.712 0.342
Zn 0.623 0.100 0.462
Zn 0.881 0.852 0.718
Zn 0.374 0.464 0.595
Zn 0.111 0.959 0.593
Zn 0.109 0.208 0.852
Au 0.394 0.708 0.844
Au 0.783 0.858 0.457
Au 0.726 0.836 0.960
Au 0.851 0.647 0.173
Au 0.290 0.707 0.115
Au 0.346 0.411 0.908
Au 0.649 0.126 0.177
Au 0.235 0.211 0.098
Au 0.140 0.423 0.380
Au 0.606 0.350 0.708
Au 0.381 0.209 0.357
Au 0.882 0.091 0.965
Au 0.793 0.361 0.955
Au 0.757 0.351 0.453
Au 0.868 0.150 0.658
Au 0.258 0.209 0.617
Au 0.363 0.916 0.408
Au 0.656 0.639 0.653
Au 0.219 0.706 0.595
Au 0.159 0.922 0.876
Ba has 20 neighbours at 3.27–3.85 Å; Zn has 9 to 11 neighbours at 2.58–3.62 Å (uncounted ones from 3.11); Au has 9 to 11 neighbours at 2.58–3.85 Å (uncounted ones from 2.88).
Volume 19.41 Å³/atom. Energy +2.5 meV/atom.

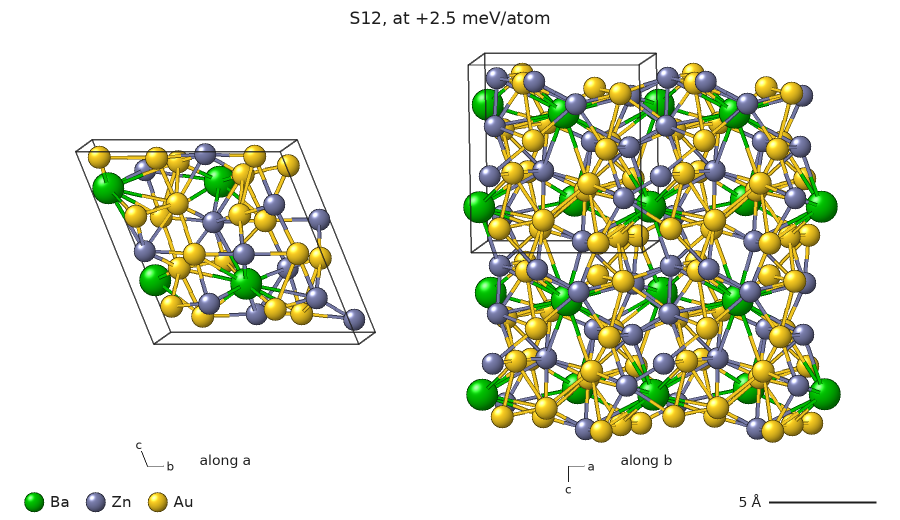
S12, at +2.5 meV/atom, seen along a (left) and along b (right), with its conventional cell outlined.

S13, with 54 atoms in the cell that was calculated:
P1; a 9.559, b 9.656, c 12.671, α 74.4, β 73.4, γ 72.3
Ba 0.161 0.649 0.340
Ba 0.495 0.000 0.507
Ba 0.505 0.002 0.001
Ba 0.834 0.329 0.162
Ba 0.850 0.340 0.662
Ba 0.179 0.673 0.841
Zn 0.961 0.208 0.409
Zn 0.626 0.623 0.500
Zn 0.372 0.135 0.253
Zn 0.373 0.375 0.510
Zn 0.459 0.455 0.656
Zn 0.305 0.530 0.088
Zn 0.958 0.950 0.166
Zn 0.548 0.548 0.346
Zn 0.868 0.645 0.750
Zn 0.693 0.469 0.917
Zn 0.715 0.721 0.171
Zn 0.783 0.792 0.334
Zn 0.628 0.867 0.751
Zn 0.286 0.284 0.825
Zn 0.194 0.963 0.415
Zn 0.039 0.795 0.584
Zn 0.043 0.047 0.830
Zn 0.806 0.034 0.581
Au 0.214 0.211 0.672
Au 0.528 0.301 0.085
Au 0.906 0.974 0.378
Au 0.547 0.159 0.701
Au 0.447 0.351 0.301
Au 0.145 0.514 0.650
Au 0.195 0.253 0.453
Au 0.336 0.696 0.518
Au 0.134 0.356 0.245
Au 0.669 0.304 0.482
Au 0.809 0.743 0.547
Au 0.229 0.328 0.028
Au 0.848 0.503 0.353
Au 0.781 0.673 0.962
Au 0.463 0.841 0.304
Au 0.516 0.611 0.140
Au 0.667 0.027 0.200
Au 0.477 0.699 0.922
Au 0.006 0.632 0.139
Au 0.163 0.047 0.209
Au 0.883 0.887 0.005
Au 0.577 0.635 0.710
Au 0.213 0.819 0.056
Au 0.094 0.020 0.617
Au 0.799 0.186 0.952
Au 0.857 0.924 0.785
Au 0.990 0.394 0.867
Au 0.113 0.120 0.991
Au 0.337 0.969 0.814
Au 0.496 0.378 0.862
Ba has 20 neighbours at 3.27–3.90 Å; Zn has 9 to 11 neighbours at 2.54–3.64 Å (uncounted ones from 3.10); Au has 9 to 11 neighbours at 2.54–3.90 Å (uncounted ones from 2.92).
Volume 19.38 Å³/atom. Energy +2.8 meV/atom.

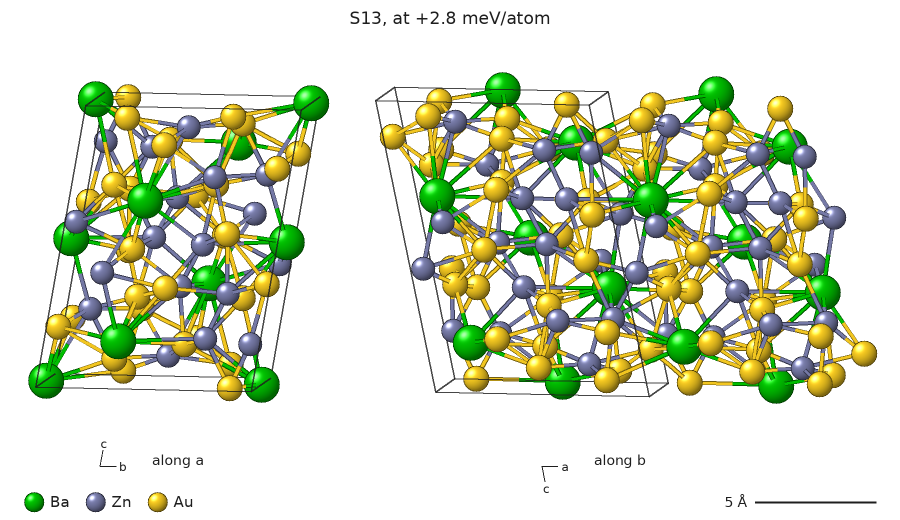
S13, at +2.8 meV/atom, seen along a (left) and along b (right), with its conventional cell outlined.

S14, with 36 atoms in the cell that was calculated:
P1; a 9.549, b 9.623, c 9.749, α 112.0, β 107.8, γ 107.4
Ba 0.009 0.331 0.744
Ba 0.511 0.090 0.003
Ba 0.001 0.838 0.258
Ba 0.518 0.574 0.498
Zn 0.127 0.718 0.735
Zn 0.391 0.100 0.626
Zn 0.120 0.962 0.991
Zn 0.888 0.953 0.748
Zn 0.632 0.585 0.877
Zn 0.132 0.213 0.238
Zn 0.386 0.590 0.117
Zn 0.126 0.467 0.481
Zn 0.902 0.215 0.010
Zn 0.892 0.463 0.258
Zn 0.633 0.086 0.371
Zn 0.398 0.850 0.369
Au 0.896 0.715 0.506
Au 0.396 0.354 0.867
Au 0.624 0.321 0.625
Au 0.356 0.624 0.792
Au 0.163 0.527 0.223
Au 0.266 0.286 0.544
Au 0.800 0.907 0.960
Au 0.870 0.159 0.278
Au 0.263 0.784 0.552
Au 0.749 0.384 0.948
Au 0.648 0.040 0.697
Au 0.613 0.826 0.116
Au 0.352 0.102 0.305
Au 0.165 0.023 0.726
Au 0.260 0.777 0.047
Au 0.805 0.403 0.469
Au 0.880 0.651 0.804
Au 0.226 0.270 0.037
Au 0.710 0.874 0.434
Au 0.648 0.543 0.186
Ba has 20 neighbours at 3.24–3.88 Å; Zn has 9 to 11 neighbours at 2.56–3.65 Å (uncounted ones from 3.13); Au has 9 to 11 neighbours at 2.56–3.88 Å (uncounted ones from 2.89).
Volume 19.42 Å³/atom. Energy +2.8 meV/atom.

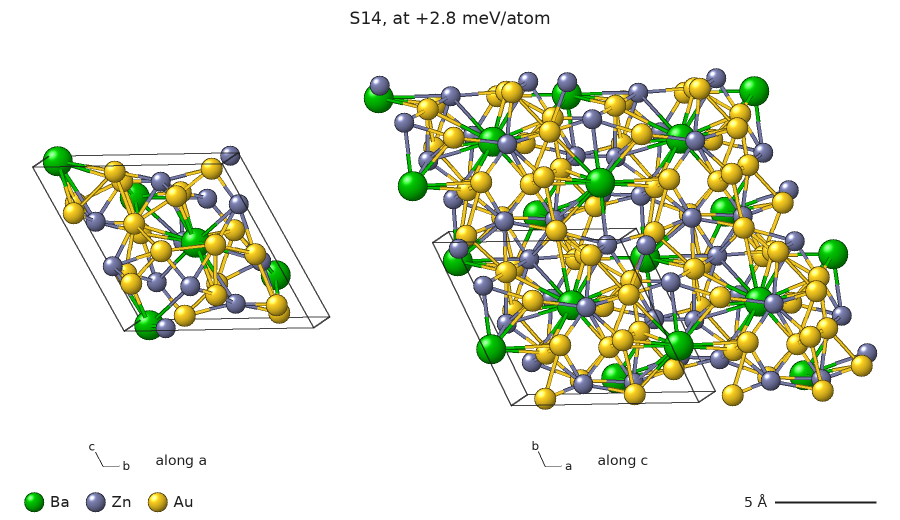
S14, at +2.8 meV/atom, seen along a (left) and along c (right), with its conventional cell outlined.

S15, with 54 atoms in the cell that was calculated:
P1; a 9.645, b 9.836, c 12.501, α 73.5, β 72.5, γ 71.5
Ba 0.149 0.667 0.342
Ba 0.499 0.000 0.500
Ba 0.495 0.000 0.004
Ba 0.830 0.337 0.156
Ba 0.838 0.343 0.667
Ba 0.159 0.675 0.835
Zn 0.964 0.201 0.414
Zn 0.629 0.626 0.492
Zn 0.531 0.301 0.075
Zn 0.364 0.136 0.254
Zn 0.377 0.370 0.501
Zn 0.130 0.364 0.252
Zn 0.459 0.447 0.655
Zn 0.307 0.528 0.088
Zn 0.957 0.960 0.165
Zn 0.541 0.545 0.344
Zn 0.873 0.629 0.750
Zn 0.716 0.711 0.170
Zn 0.470 0.696 0.920
Zn 0.642 0.859 0.749
Zn 0.289 0.284 0.832
Zn 0.198 0.959 0.421
Zn 0.051 0.044 0.837
Zn 0.806 0.037 0.584
Au 0.224 0.206 0.675
Au 0.889 0.989 0.379
Au 0.541 0.153 0.703
Au 0.427 0.368 0.282
Au 0.150 0.504 0.642
Au 0.192 0.261 0.449
Au 0.343 0.688 0.519
Au 0.667 0.302 0.481
Au 0.793 0.742 0.554
Au 0.694 0.472 0.915
Au 0.239 0.311 0.049
Au 0.855 0.487 0.355
Au 0.757 0.706 0.949
Au 0.464 0.843 0.301
Au 0.512 0.618 0.131
Au 0.654 0.048 0.191
Au 0.785 0.792 0.324
Au 0.012 0.616 0.140
Au 0.138 0.077 0.220
Au 0.885 0.877 0.014
Au 0.033 0.800 0.587
Au 0.545 0.651 0.708
Au 0.206 0.812 0.038
Au 0.090 0.037 0.620
Au 0.798 0.173 0.962
Au 0.837 0.963 0.793
Au 0.001 0.371 0.860
Au 0.125 0.114 0.994
Au 0.349 0.947 0.807
Au 0.465 0.405 0.871
Ba has 20 neighbours at 3.25–3.87 Å; Zn has 9 to 11 neighbours at 2.55–3.65 Å (uncounted ones from 3.11); Au has 9 to 12 neighbours at 2.55–3.87 Å (uncounted ones from 2.91).
Volume 19.43 Å³/atom. Energy +2.9 meV/atom.

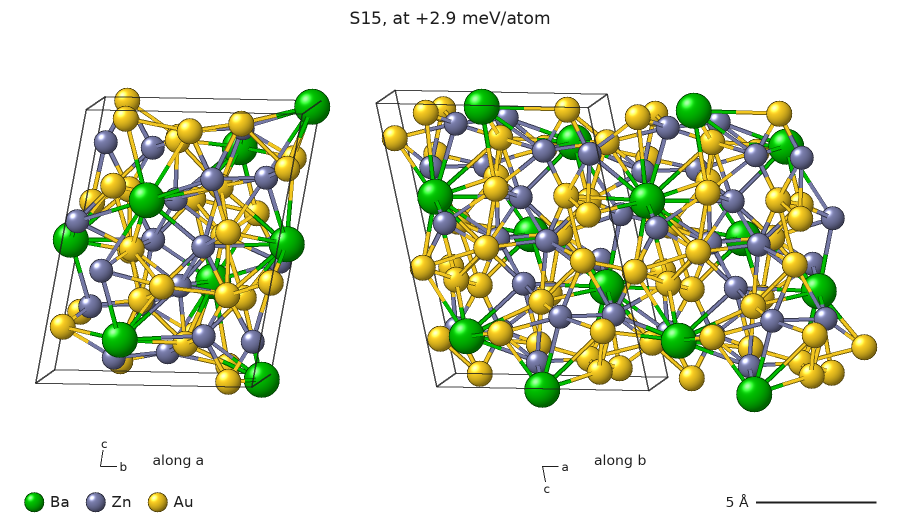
S15, at +2.9 meV/atom, seen along a (left) and along b (right), with its conventional cell outlined.

S16, with 36 atoms in the cell that was calculated:
P1; a 5.428, b 8.015, c 16.043, α 90.1, β 90.9, γ 90.9
Ba 0.255 0.648 0.878
Ba 0.751 0.126 0.120
Ba 0.256 0.620 0.374
Ba 0.712 0.123 0.622
Zn 0.982 0.250 0.431
Zn 0.986 0.756 0.558
Zn 0.004 0.526 0.175
Zn 0.994 0.022 0.809
Zn 0.508 0.521 0.177
Zn 0.996 0.256 0.924
Zn 0.002 0.759 0.061
Zn 0.986 0.525 0.676
Zn 0.005 0.025 0.312
Zn 0.495 0.024 0.308
Zn 0.482 0.522 0.679
Zn 0.502 0.260 0.926
Au 0.489 0.029 0.810
Au 0.251 0.013 0.988
Au 0.766 0.480 0.013
Au 0.254 0.276 0.245
Au 0.737 0.764 0.745
Au 0.767 0.357 0.290
Au 0.217 0.842 0.696
Au 0.491 0.254 0.424
Au 0.487 0.750 0.562
Au 0.258 0.387 0.051
Au 0.766 0.924 0.943
Au 0.226 0.983 0.473
Au 0.756 0.478 0.520
Au 0.223 0.300 0.762
Au 0.745 0.774 0.244
Au 0.737 0.386 0.800
Au 0.237 0.846 0.200
Au 0.501 0.752 0.063
Au 0.239 0.389 0.556
Au 0.738 0.905 0.434
Ba has 20 neighbours at 3.28–3.88 Å; Zn has 9 to 11 neighbours at 2.57–3.66 Å (uncounted ones from 3.18); Au has 9 to 12 neighbours at 2.57–3.88 Å (uncounted ones from 2.94).
Volume 19.38 Å³/atom. Energy +3.1 meV/atom.

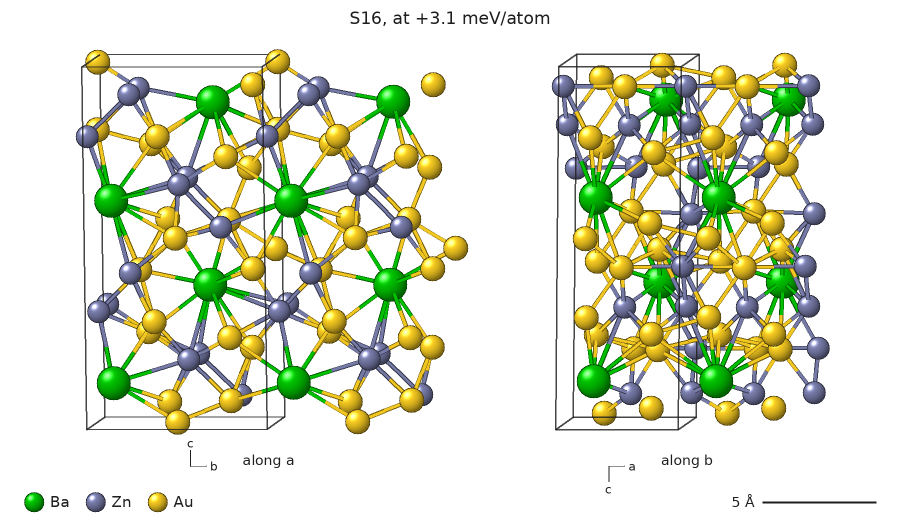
S16, at +3.1 meV/atom, seen along a (left) and along b (right), with its conventional cell outlined.

S17, with 36 atoms in the cell that was calculated:
P1; a 9.578, b 9.621, c 9.738, α 112.0, β 107.9, γ 107.4
Ba 0.580 0.252 0.240
Ba 0.079 0.500 0.977
Ba 0.572 0.744 0.737
Ba 0.072 0.007 0.493
Zn 0.975 0.381 0.249
Zn 0.463 0.752 0.357
Zn 0.960 0.125 0.995
Zn 0.201 0.380 0.484
Zn 0.192 0.125 0.230
Zn 0.706 0.746 0.116
Zn 0.966 0.881 0.754
Zn 0.466 0.265 0.870
Zn 0.972 0.630 0.499
Zn 0.205 0.881 0.976
Zn 0.704 0.250 0.613
Zn 0.472 0.020 0.612
Au 0.475 0.515 0.119
Au 0.692 0.989 0.366
Au 0.821 0.551 0.190
Au 0.310 0.949 0.771
Au 0.733 0.712 0.444
Au 0.939 0.824 0.018
Au 0.851 0.570 0.688
Au 0.226 0.702 0.438
Au 0.438 0.789 0.050
Au 0.335 0.944 0.291
Au 0.197 0.632 0.726
Au 0.696 0.489 0.865
Au 0.794 0.039 0.683
Au 0.283 0.429 0.270
Au 0.724 0.212 0.934
Au 0.929 0.318 0.511
Au 0.861 0.069 0.196
Au 0.224 0.180 0.955
Au 0.425 0.272 0.542
Au 0.349 0.448 0.794
Ba has 20 neighbours at 3.25–3.88 Å; Zn has 9 to 11 neighbours at 2.56–3.59 Å (uncounted ones from 3.11); Au has 9 to 11 neighbours at 2.56–3.88 Å (uncounted ones from 2.95).
Volume 19.43 Å³/atom. Energy +3.2 meV/atom.

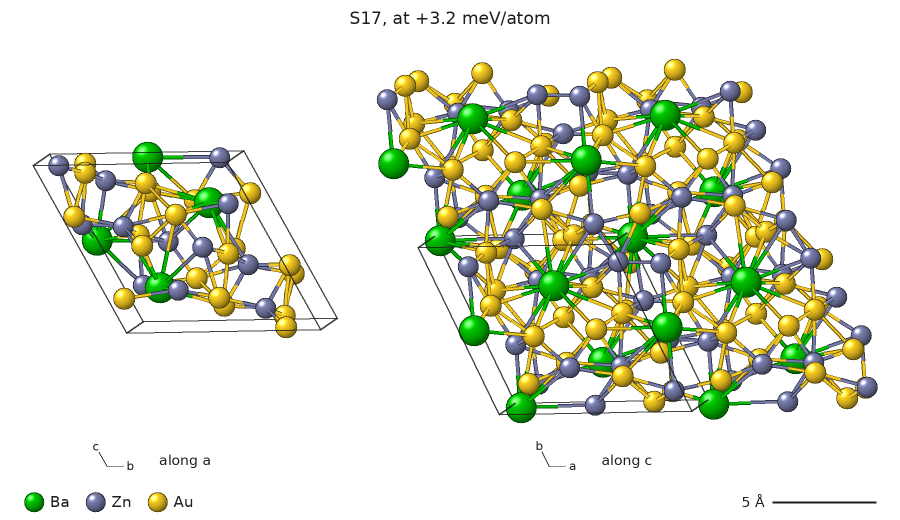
S17, at +3.2 meV/atom, seen along a (left) and along c (right), with its conventional cell outlined.

S18, with 36 atoms in the cell that was calculated:
P1; a 9.561, b 9.680, c 9.686, α 111.9, β 107.8, γ 107.5
Ba 0.994 0.248 0.756
Ba 0.511 0.490 0.505
Ba 0.992 0.752 0.253
Ba 0.493 0.997 0.009
Zn 0.119 0.629 0.745
Zn 0.384 0.515 0.129
Zn 0.888 0.871 0.753
Zn 0.631 0.002 0.381
Zn 0.394 0.764 0.382
Zn 0.133 0.129 0.245
Zn 0.390 0.012 0.628
Zn 0.120 0.381 0.490
Zn 0.892 0.132 0.023
Zn 0.882 0.379 0.261
Zn 0.622 0.497 0.882
Zn 0.389 0.268 0.875
Au 0.116 0.884 0.992
Au 0.898 0.634 0.512
Au 0.613 0.744 0.126
Au 0.349 0.014 0.321
Au 0.153 0.442 0.228
Au 0.253 0.688 0.059
Au 0.768 0.815 0.946
Au 0.867 0.075 0.283
Au 0.248 0.698 0.558
Au 0.704 0.786 0.442
Au 0.634 0.455 0.185
Au 0.618 0.239 0.631
Au 0.342 0.523 0.807
Au 0.158 0.957 0.716
Au 0.258 0.198 0.559
Au 0.795 0.318 0.470
Au 0.864 0.563 0.804
Au 0.236 0.204 0.047
Au 0.716 0.281 0.945
Au 0.641 0.946 0.709
Ba has 20 neighbours at 3.27–3.87 Å; Zn has 9 to 11 neighbours at 2.54–3.64 Å (uncounted ones from 3.06); Au has 9 to 11 neighbours at 2.54–3.87 Å (uncounted ones from 2.89).
Volume 19.41 Å³/atom. Energy +3.2 meV/atom.

S19, with 54 atoms in the cell that was calculated:
P1; a 9.602, b 9.724, c 12.635, α 73.9, β 72.9, γ 71.9
Ba 0.531 0.915 0.709
Ba 0.869 0.258 0.872
Ba 0.869 0.247 0.382
Ba 0.200 0.580 0.543
Ba 0.208 0.601 0.042
Ba 0.549 0.922 0.202
Zn 0.340 0.456 0.794
Zn 0.999 0.878 0.872
Zn 0.901 0.546 0.463
Zn 0.750 0.629 0.882
Zn 0.510 0.613 0.620
Zn 0.683 0.787 0.454
Zn 0.327 0.203 0.547
Zn 0.921 0.793 0.723
Zn 0.078 0.727 0.296
Zn 0.096 0.959 0.556
Zn 0.006 0.116 0.130
Zn 0.672 0.541 0.199
Zn 0.260 0.137 0.384
Zn 0.572 0.219 0.784
Zn 0.410 0.051 0.961
Zn 0.417 0.306 0.206
Zn 0.181 0.285 0.964
Zn 0.491 0.373 0.369
Au 0.586 0.465 0.047
Au 0.740 0.385 0.628
Au 0.282 0.233 0.760
Au 0.918 0.400 0.075
Au 0.808 0.618 0.666
Au 0.511 0.765 0.010
Au 0.555 0.532 0.826
Au 0.702 0.956 0.892
Au 0.834 0.704 0.033
Au 0.046 0.545 0.851
Au 0.178 0.002 0.925
Au 0.240 0.895 0.135
Au 0.595 0.573 0.411
Au 0.235 0.739 0.729
Au 0.157 0.937 0.350
Au 0.842 0.081 0.676
Au 0.897 0.859 0.512
Au 0.045 0.280 0.554
Au 0.846 0.951 0.298
Au 0.160 0.042 0.708
Au 0.388 0.868 0.503
Au 0.508 0.326 0.580
Au 0.935 0.907 0.082
Au 0.553 0.085 0.403
Au 0.459 0.283 0.989
Au 0.169 0.433 0.338
Au 0.220 0.198 0.175
Au 0.376 0.617 0.244
Au 0.708 0.225 0.191
Au 0.859 0.648 0.259
Ba has 20 neighbours at 3.25–3.85 Å; Zn has 9 to 11 neighbours at 2.55–3.63 Å (uncounted ones from 3.10); Au has 9 to 11 neighbours at 2.55–3.85 Å (uncounted ones from 2.92).
Volume 19.43 Å³/atom. Energy +3.4 meV/atom.

S20, with 54 atoms in the cell that was calculated:
P1; a 9.601, b 9.739, c 12.614, α 73.8, β 73.0, γ 71.9
Ba 0.524 0.925 0.714
Ba 0.854 0.259 0.870
Ba 0.878 0.252 0.380
Ba 0.197 0.585 0.548
Ba 0.211 0.595 0.047
Ba 0.548 0.932 0.214
Zn 0.339 0.449 0.796
Zn 0.007 0.873 0.874
Zn 0.896 0.549 0.462
Zn 0.741 0.633 0.885
Zn 0.510 0.615 0.623
Zn 0.833 0.704 0.038
Zn 0.684 0.790 0.459
Zn 0.320 0.205 0.543
Zn 0.917 0.793 0.725
Zn 0.237 0.900 0.130
Zn 0.062 0.725 0.298
Zn 0.099 0.963 0.548
Zn 0.988 0.124 0.124
Zn 0.656 0.548 0.202
Zn 0.414 0.054 0.962
Zn 0.405 0.304 0.210
Zn 0.167 0.286 0.962
Zn 0.483 0.382 0.365
Au 0.580 0.469 0.049
Au 0.733 0.387 0.622
Au 0.251 0.250 0.753
Au 0.904 0.414 0.073
Au 0.795 0.624 0.667
Au 0.509 0.771 0.030
Au 0.543 0.542 0.830
Au 0.715 0.935 0.897
Au 0.039 0.555 0.858
Au 0.174 0.008 0.932
Au 0.589 0.580 0.413
Au 0.242 0.734 0.737
Au 0.154 0.925 0.340
Au 0.846 0.079 0.674
Au 0.895 0.863 0.513
Au 0.037 0.293 0.569
Au 0.845 0.958 0.297
Au 0.156 0.038 0.709
Au 0.391 0.869 0.511
Au 0.506 0.322 0.573
Au 0.256 0.137 0.382
Au 0.564 0.211 0.790
Au 0.941 0.890 0.085
Au 0.569 0.087 0.421
Au 0.451 0.288 0.998
Au 0.172 0.441 0.347
Au 0.221 0.176 0.164
Au 0.360 0.644 0.251
Au 0.696 0.237 0.201
Au 0.851 0.647 0.254
Ba has 19 or 20 neighbours at 3.25–3.97 Å (uncounted ones from 3.92); Zn has 9 to 11 neighbours at 2.54–3.65 Å (uncounted ones from 3.11); Au has 9 to 13 neighbours at 2.54–3.92 Å (uncounted ones from 2.89).
Volume 19.43 Å³/atom. Energy +3.5 meV/atom.

S21, with 54 atoms in the cell that was calculated:
P1; a 9.631, b 9.826, c 12.536, α 73.5, β 72.5, γ 71.4
Ba 0.535 0.916 0.706
Ba 0.876 0.251 0.877
Ba 0.866 0.253 0.377
Ba 0.207 0.578 0.539
Ba 0.207 0.591 0.041
Ba 0.551 0.923 0.200
Zn 0.343 0.450 0.793
Zn 0.000 0.877 0.873
Zn 0.905 0.544 0.465
Zn 0.748 0.630 0.884
Zn 0.511 0.613 0.626
Zn 0.686 0.783 0.455
Zn 0.336 0.208 0.544
Zn 0.923 0.795 0.719
Zn 0.239 0.892 0.130
Zn 0.068 0.726 0.299
Zn 0.095 0.955 0.550
Zn 0.844 0.960 0.294
Zn 0.660 0.550 0.204
Zn 0.261 0.132 0.387
Zn 0.581 0.217 0.786
Zn 0.409 0.060 0.955
Zn 0.420 0.304 0.209
Zn 0.173 0.288 0.969
Au 0.583 0.471 0.052
Au 0.748 0.385 0.631
Au 0.279 0.227 0.764
Au 0.902 0.414 0.072
Au 0.810 0.621 0.666
Au 0.499 0.775 0.009
Au 0.559 0.528 0.829
Au 0.702 0.955 0.890
Au 0.830 0.710 0.033
Au 0.047 0.542 0.846
Au 0.191 0.980 0.925
Au 0.598 0.576 0.418
Au 0.234 0.735 0.730
Au 0.158 0.938 0.338
Au 0.848 0.082 0.674
Au 0.903 0.855 0.498
Au 0.051 0.275 0.551
Au 0.166 0.038 0.703
Au 0.387 0.865 0.504
Au 0.509 0.328 0.590
Au 0.014 0.119 0.129
Au 0.949 0.888 0.093
Au 0.566 0.069 0.405
Au 0.467 0.282 0.989
Au 0.168 0.433 0.335
Au 0.239 0.189 0.174
Au 0.361 0.634 0.235
Au 0.493 0.374 0.366
Au 0.707 0.212 0.185
Au 0.853 0.651 0.261
Ba has 20 neighbours at 3.26–3.89 Å; Zn has 9 to 11 neighbours at 2.55–3.65 Å (uncounted ones from 3.10); Au has 9 to 11 neighbours at 2.55–3.89 Å (uncounted ones from 2.91).
Volume 19.43 Å³/atom. Energy +3.7 meV/atom.

S22, with 54 atoms in the cell that was calculated:
P1; a 9.623, b 9.687, c 12.639, α 73.8, β 73.3, γ 72.1
Ba 0.527 0.930 0.712
Ba 0.866 0.256 0.866
Ba 0.877 0.252 0.378
Ba 0.204 0.584 0.548
Ba 0.197 0.580 0.049
Ba 0.544 0.929 0.214
Zn 0.336 0.447 0.802
Zn 0.003 0.869 0.871
Zn 0.575 0.476 0.053
Zn 0.896 0.555 0.465
Zn 0.741 0.639 0.885
Zn 0.514 0.615 0.630
Zn 0.822 0.713 0.042
Zn 0.680 0.795 0.457
Zn 0.322 0.205 0.539
Zn 0.914 0.798 0.719
Zn 0.231 0.895 0.129
Zn 0.062 0.724 0.297
Zn 0.094 0.961 0.547
Zn 0.987 0.132 0.121
Zn 0.653 0.551 0.208
Zn 0.409 0.061 0.964
Zn 0.400 0.302 0.219
Zn 0.488 0.384 0.365
Au 0.736 0.387 0.622
Au 0.260 0.247 0.745
Au 0.877 0.428 0.061
Au 0.791 0.624 0.670
Au 0.502 0.768 0.023
Au 0.545 0.537 0.841
Au 0.708 0.939 0.899
Au 0.034 0.567 0.852
Au 0.190 0.983 0.925
Au 0.596 0.576 0.419
Au 0.248 0.732 0.740
Au 0.152 0.923 0.338
Au 0.844 0.082 0.675
Au 0.900 0.852 0.507
Au 0.038 0.294 0.568
Au 0.843 0.963 0.292
Au 0.157 0.035 0.706
Au 0.389 0.870 0.516
Au 0.512 0.316 0.574
Au 0.252 0.133 0.385
Au 0.564 0.219 0.794
Au 0.945 0.892 0.082
Au 0.567 0.090 0.413
Au 0.472 0.283 0.008
Au 0.166 0.441 0.350
Au 0.227 0.169 0.167
Au 0.360 0.629 0.236
Au 0.162 0.284 0.961
Au 0.691 0.244 0.194
Au 0.847 0.652 0.256
Ba has 20 neighbours at 3.29–3.99 Å; Zn has 9 to 11 neighbours at 2.55–3.65 Å (uncounted ones from 3.13); Au has 9 to 12 neighbours at 2.55–3.99 Å (uncounted ones from 2.92).
Volume 19.45 Å³/atom. Energy +3.9 meV/atom.

S23, with 54 atoms in the cell that was calculated:
P1; a 9.619, b 9.778, c 12.563, α 73.8, β 73.0, γ 71.7
Ba 0.532 0.917 0.709
Ba 0.878 0.255 0.878
Ba 0.863 0.241 0.377
Ba 0.199 0.575 0.542
Ba 0.218 0.599 0.039
Ba 0.555 0.924 0.206
Zn 0.337 0.453 0.796
Zn 0.005 0.877 0.866
Zn 0.894 0.541 0.459
Zn 0.744 0.633 0.881
Zn 0.511 0.610 0.624
Zn 0.832 0.710 0.030
Zn 0.686 0.788 0.458
Zn 0.329 0.210 0.548
Zn 0.919 0.792 0.721
Zn 0.238 0.903 0.132
Zn 0.061 0.727 0.297
Zn 0.096 0.956 0.555
Zn 0.649 0.546 0.207
Zn 0.258 0.134 0.388
Zn 0.580 0.217 0.790
Zn 0.411 0.058 0.958
Zn 0.414 0.309 0.210
Zn 0.172 0.294 0.972
Au 0.585 0.473 0.048
Au 0.748 0.380 0.631
Au 0.280 0.227 0.769
Au 0.904 0.427 0.080
Au 0.804 0.621 0.663
Au 0.506 0.774 0.019
Au 0.559 0.523 0.827
Au 0.707 0.947 0.896
Au 0.041 0.557 0.858
Au 0.195 0.979 0.927
Au 0.605 0.577 0.416
Au 0.238 0.737 0.728
Au 0.170 0.924 0.344
Au 0.848 0.078 0.682
Au 0.905 0.854 0.506
Au 0.048 0.274 0.549
Au 0.839 0.952 0.295
Au 0.165 0.042 0.706
Au 0.388 0.861 0.502
Au 0.507 0.327 0.592
Au 0.007 0.125 0.120
Au 0.941 0.887 0.081
Au 0.553 0.077 0.410
Au 0.465 0.282 0.993
Au 0.158 0.436 0.331
Au 0.237 0.183 0.176
Au 0.354 0.645 0.244
Au 0.484 0.380 0.370
Au 0.701 0.221 0.183
Au 0.867 0.628 0.245
Ba has 19 or 20 neighbours at 3.25–3.95 Å (uncounted ones from 3.92); Zn has 9 to 11 neighbours at 2.54–3.64 Å (uncounted ones from 3.08); Au has 9 to 12 neighbours at 2.54–3.95 Å (uncounted ones from 2.92).
Volume 19.43 Å³/atom. Energy +4.0 meV/atom.

S24, with 54 atoms in the cell that was calculated:
P1; a 9.624, b 9.838, c 12.532, α 73.6, β 72.4, γ 71.4
Ba 0.537 0.914 0.715
Ba 0.866 0.261 0.873
Ba 0.877 0.256 0.380
Ba 0.201 0.578 0.558
Ba 0.217 0.582 0.046
Ba 0.536 0.924 0.217
Zn 0.992 0.880 0.875
Zn 0.905 0.550 0.460
Zn 0.746 0.633 0.884
Zn 0.502 0.618 0.629
Zn 0.828 0.708 0.039
Zn 0.675 0.779 0.458
Zn 0.323 0.198 0.541
Zn 0.239 0.883 0.128
Zn 0.068 0.718 0.298
Zn 0.085 0.957 0.546
Zn 0.842 0.955 0.294
Zn 0.002 0.116 0.124
Zn 0.661 0.547 0.205
Zn 0.569 0.217 0.787
Zn 0.402 0.052 0.966
Zn 0.414 0.290 0.212
Zn 0.172 0.290 0.959
Zn 0.491 0.371 0.364
Au 0.342 0.446 0.796
Au 0.584 0.462 0.056
Au 0.725 0.392 0.624
Au 0.276 0.218 0.758
Au 0.908 0.406 0.082
Au 0.803 0.615 0.662
Au 0.516 0.765 0.026
Au 0.560 0.534 0.834
Au 0.697 0.964 0.910
Au 0.034 0.558 0.870
Au 0.175 0.992 0.930
Au 0.915 0.801 0.722
Au 0.589 0.566 0.420
Au 0.239 0.742 0.747
Au 0.130 0.942 0.329
Au 0.839 0.096 0.679
Au 0.895 0.848 0.496
Au 0.035 0.300 0.571
Au 0.152 0.038 0.703
Au 0.383 0.875 0.520
Au 0.518 0.298 0.576
Au 0.250 0.130 0.384
Au 0.940 0.888 0.092
Au 0.579 0.073 0.417
Au 0.481 0.265 0.997
Au 0.184 0.433 0.352
Au 0.228 0.178 0.159
Au 0.366 0.631 0.248
Au 0.710 0.218 0.200
Au 0.844 0.655 0.258
Ba has 20 neighbours at 3.28–3.92 Å; Zn has 9 to 11 neighbours at 2.55–3.61 Å (uncounted ones from 3.10); Au has 9 to 11 neighbours at 2.55–3.92 Å (uncounted ones from 2.91).
Volume 19.43 Å³/atom. Energy +4.2 meV/atom.

S25, with 54 atoms in the cell that was calculated:
P1; a 9.667, b 9.781, c 12.548, α 73.4, β 72.8, γ 71.3
Ba 0.526 0.912 0.713
Ba 0.864 0.261 0.869
Ba 0.871 0.264 0.377
Ba 0.203 0.574 0.553
Ba 0.214 0.577 0.048
Ba 0.550 0.930 0.206
Zn 0.993 0.878 0.884
Zn 0.904 0.553 0.470
Zn 0.742 0.636 0.892
Zn 0.495 0.621 0.627
Zn 0.676 0.781 0.459
Zn 0.321 0.194 0.543
Zn 0.912 0.804 0.724
Zn 0.236 0.890 0.136
Zn 0.069 0.723 0.303
Zn 0.088 0.962 0.553
Zn 0.844 0.958 0.304
Zn 0.004 0.120 0.124
Zn 0.663 0.554 0.200
Zn 0.251 0.136 0.378
Zn 0.567 0.218 0.782
Zn 0.405 0.054 0.961
Zn 0.171 0.290 0.956
Zn 0.490 0.374 0.362
Au 0.343 0.451 0.797
Au 0.587 0.464 0.052
Au 0.726 0.397 0.625
Au 0.279 0.221 0.757
Au 0.908 0.406 0.073
Au 0.811 0.618 0.672
Au 0.499 0.770 0.023
Au 0.560 0.541 0.830
Au 0.697 0.956 0.893
Au 0.832 0.711 0.040
Au 0.032 0.554 0.851
Au 0.175 0.995 0.933
Au 0.583 0.572 0.416
Au 0.221 0.747 0.734
Au 0.142 0.942 0.342
Au 0.832 0.089 0.670
Au 0.895 0.856 0.506
Au 0.034 0.283 0.562
Au 0.148 0.041 0.712
Au 0.381 0.881 0.507
Au 0.520 0.299 0.572
Au 0.414 0.290 0.215
Au 0.955 0.885 0.104
Au 0.574 0.077 0.416
Au 0.484 0.266 0.989
Au 0.171 0.436 0.355
Au 0.227 0.173 0.160
Au 0.365 0.635 0.251
Au 0.719 0.215 0.196
Au 0.843 0.658 0.270
Ba has 19 or 20 neighbours at 3.25–3.86 Å; Zn has 9 to 11 neighbours at 2.56–3.62 Å (uncounted ones from 3.11); Au has 9 to 11 neighbours at 2.56–3.86 Å (uncounted ones from 2.89).
Volume 19.43 Å³/atom. Energy +4.3 meV/atom.

S26, with 54 atoms in the cell that was calculated:
P1; a 9.584, b 9.791, c 12.624, α 73.4, β 72.8, γ 71.6
Ba 0.521 0.913 0.711
Ba 0.852 0.255 0.880
Ba 0.876 0.260 0.377
Ba 0.194 0.588 0.546
Ba 0.201 0.589 0.045
Ba 0.554 0.928 0.206
Zn 0.335 0.454 0.793
Zn 0.998 0.881 0.874
Zn 0.737 0.630 0.890
Zn 0.508 0.608 0.622
Zn 0.688 0.782 0.456
Zn 0.321 0.208 0.540
Zn 0.915 0.797 0.729
Zn 0.231 0.897 0.128
Zn 0.066 0.715 0.300
Zn 0.100 0.958 0.547
Zn 0.030 0.288 0.574
Zn 0.992 0.124 0.128
Zn 0.660 0.551 0.195
Zn 0.567 0.216 0.779
Zn 0.408 0.056 0.958
Zn 0.409 0.295 0.205
Zn 0.169 0.283 0.959
Zn 0.487 0.377 0.362
Au 0.569 0.470 0.053
Au 0.909 0.550 0.465
Au 0.737 0.383 0.635
Au 0.272 0.238 0.753
Au 0.905 0.407 0.070
Au 0.807 0.615 0.679
Au 0.497 0.773 0.019
Au 0.544 0.536 0.829
Au 0.699 0.956 0.887
Au 0.830 0.711 0.030
Au 0.039 0.543 0.847
Au 0.177 0.004 0.925
Au 0.580 0.582 0.408
Au 0.231 0.741 0.734
Au 0.154 0.921 0.339
Au 0.844 0.083 0.668
Au 0.881 0.874 0.520
Au 0.850 0.956 0.300
Au 0.149 0.049 0.703
Au 0.394 0.859 0.505
Au 0.508 0.327 0.574
Au 0.258 0.128 0.383
Au 0.950 0.895 0.088
Au 0.571 0.080 0.421
Au 0.457 0.284 0.985
Au 0.192 0.427 0.351
Au 0.228 0.171 0.160
Au 0.362 0.642 0.246
Au 0.697 0.233 0.200
Au 0.848 0.651 0.254
Ba has 20 neighbours at 3.27–3.90 Å; Zn has 9 to 11 neighbours at 2.56–3.69 Å (uncounted ones from 3.08); Au has 9 to 12 neighbours at 2.56–3.90 Å (uncounted ones from 2.89).
Volume 19.43 Å³/atom. Energy +4.4 meV/atom.

S27, with 18 atoms in the cell that was calculated:
Pc; a 5.400, b 8.019, c 9.569, α 90.0, β 122.5, γ 90.0
Ba 2a 0.005 0.760 0.009
Zn 2a 0.361 0.369 0.107
Zn 2a 0.624 0.870 0.371
Zn 2a 0.847 0.367 0.102
Au 2a 0.129 0.139 0.881
Au 2a 0.341 0.500 0.353
Au 2a 0.661 0.048 0.147
Au 2a 0.768 0.588 0.282
Au 2a 0.244 0.123 0.236
Ba has 20 neighbours at 3.30–3.83 Å; Zn has 9 or 11 neighbours at 2.58–3.68 Å (uncounted ones from 3.29); Au has 10 or 11 neighbours at 2.58–3.83 Å (uncounted ones from 2.95).
Volume 19.42 Å³/atom. Energy +4.8 meV/atom.

S248, with 18 atoms in the cell that was calculated:
P1; a 5.462, b 7.319, c 9.183, α 80.7, β 82.1, γ 86.2
Ba 0.501 0.400 0.015
Ba 0.091 0.979 0.518
Zn 0.649 0.676 0.394
Zn 0.053 0.059 0.106
Zn 0.755 0.915 0.909
Zn 0.263 0.891 0.891
Zn 0.321 0.473 0.642
Zn 0.561 0.308 0.436
Au 0.652 0.031 0.303
Au 0.207 0.553 0.369
Au 0.836 0.454 0.608
Au 0.945 0.706 0.131
Au 0.948 0.336 0.236
Au 0.545 0.142 0.712
Au 0.030 0.218 0.833
Au 0.431 0.822 0.147
Au 0.021 0.618 0.834
Au 0.564 0.761 0.688
Ba has 16 or 17 neighbours at 3.28–3.90 Å (uncounted ones from 3.79); Zn has 9 to 11 neighbours at 2.51–4.03 Å (uncounted ones from 2.95); Au has 8 to 12 neighbours at 2.51–4.10 Å (uncounted ones from 3.11).
Volume 19.92 Å³/atom. Energy +11.8 meV/atom.

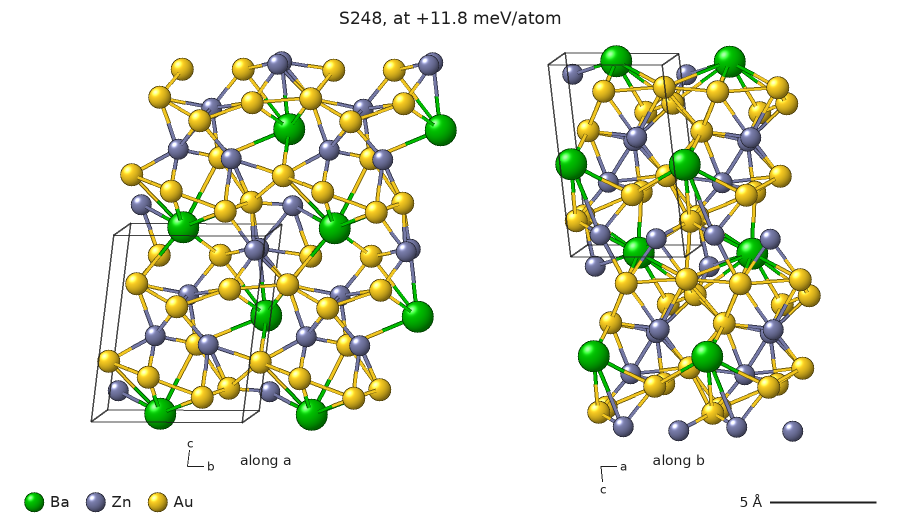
S248, at +11.8 meV/atom, seen along a (left) and along b (right), with its conventional cell outlined.

S528, with 36 atoms in the cell that was calculated:
Pbcm; a 8.559, b 9.091, c 8.920, α 90.0, β 90.0, γ 90.0
Ba 4d 0.514 0.012 0.250
Zn 4d 0.956 0.044 0.250
Zn 4c 0.348 0.250 0.000
Zn 4c 0.025 0.750 0.000
Au 4d 0.826 0.770 0.250
Au 8e 0.172 0.021 0.015
Au 4d 0.830 0.316 0.250
Au 4c 0.644 0.250 0.000
Ba has 21 neighbours at 3.30–4.55 Å; Zn has 9 or 11 neighbours at 2.53–3.80 Å (uncounted ones from 3.20); Au has 10 to 13 neighbours at 2.53–3.87 Å (uncounted ones from 3.87).
Volume 19.28 Å³/atom. Energy +16.4 meV/atom.

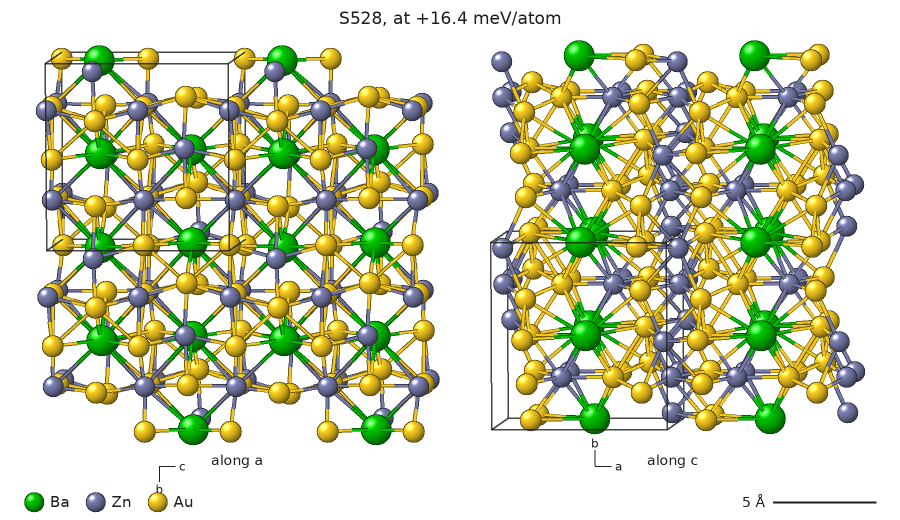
S528, at +16.4 meV/atom, seen along a (left) and along c (right), with its conventional cell outlined.

S541, with 18 atoms in the cell that was calculated:
P1; a 6.791, b 6.860, c 8.724, α 68.6, β 70.5, γ 86.9
Ba 0.872 0.340 0.121
Ba 0.387 0.843 0.612
Zn 0.391 0.091 0.149
Zn 0.887 0.562 0.404
Zn 0.546 0.899 0.933
Zn 0.325 0.660 0.294
Zn 0.664 0.366 0.783
Zn 0.946 0.025 0.858
Au 0.075 0.433 0.645
Au 0.415 0.507 0.008
Au 0.512 0.411 0.490
Au 0.696 0.835 0.196
Au 0.219 0.272 0.367
Au 0.298 0.206 0.850
Au 0.824 0.718 0.759
Au 0.123 0.800 0.076
Au 0.024 0.907 0.395
Au 0.802 0.141 0.590
Ba has 19 neighbours at 3.35–4.86 Å (uncounted ones from 4.03); Zn has 8 to 11 neighbours at 2.56–3.87 Å (uncounted ones from 2.94); Au has 10 or 11 neighbours at 2.56–4.08 Å (uncounted ones from 3.12).
Volume 19.77 Å³/atom. Energy +16.6 meV/atom.

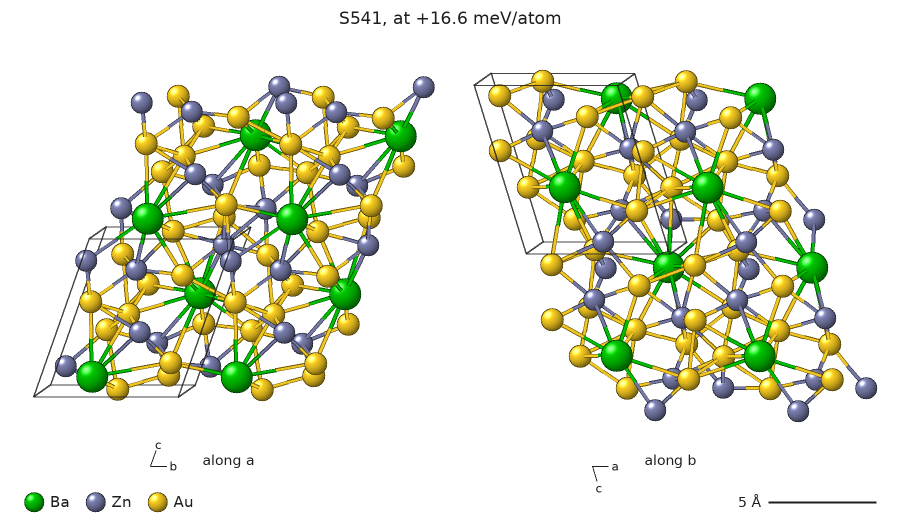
S541, at +16.6 meV/atom, seen along a (left) and along b (right), with its conventional cell outlined.

The lowest state's formation energy from the elements is -0.392 eV per atom. It lies at +23.4 meV/atom against the lowest mixture of the competing phases that were tried. At 0 K in this potential, BaZn3Au5 is unstable against decomposition into ZnAu, BaZn2Au3 and BaZn2Au5. In this potential, at 100, 200, 300, 450 and 600 K BaZn3Au5 is unstable, and would split into BaZn2Au3, BaZn2Au5 and ZnAu; at 750 and 900 K it is unstable, and would split into Ba2Zn3Au6, BaZn2Au5 and ZnAu.
